# Isotope shifts of the vibrations: Ba4SnW3O14, polymorph S1

The nominal charges in Ba4SnW3O14 are Ba +2, Sn +2, W +6 and O -2.

The modes are from r²SCAN+rVV10, in our DFT code.

Changing an isotope changes the masses and leaves the force constants alone, so the shifts show which atoms each line belongs to. The dynamical matrix was built again from the force constants that were calculated for the vibrations at Γ, with each of the elements below in turn given another mass, and modes were paired by the overlap of their eigenvectors. A star marks a pair whose squared overlap is under 0.7, where the new mass mixes neighbouring modes and the shift means little. The masses are physical constants.

| Element | Usual mass (amu) | Substituted mass (amu) |
| --- | --- | --- |
| O | 15.999 | 17.999 |
| Sn | 118.710 | 123.905 |
| Ba | 137.327 | 133.905 |

| cm⁻¹ | Symmetry | O's share (%), and shift with ¹⁸O (cm⁻¹) | Sn's share (%), and shift with ¹²⁴Sn (cm⁻¹) | Ba's share (%), and shift with ¹³⁴Ba (cm⁻¹) |
| --- | --- | --- | --- | --- |
| 51.7 | A″ | 12, -0.38 | 0, 0.00 | 50, 0.32 |
| 58.0 | A″ | 15, -0.54 | 7, -0.09 | 54, 0.39 |
| 60.9 | A′ | 8, -0.32 | 4, -0.06 | 68, 0.52 |
| 66.5 | A′ | 6, -0.26 | 8, -0.12 | 79, 0.66 |
| 70.7 | A″ | 30, -1.33 | 5, -0.08 | 45, 0.40 |
| 78.4 | A′ | 4, -0.22 | 3, -0.05 | 79, 0.78 |
| 79.8 | A″ | 9, -0.42 | 0, 0.00 | 75, 0.76 |
| 86.1 | A′ | 3, -0.15 | 0, 0.00 | 84, 0.91 |
| 89.3 | A′ | 4, -0.23 | 9, -0.17 | 80, 0.90 |
| 103.1 | A″ | 43, -2.90 | 0, 0.00 | 37, 0.48 |
| 103.3 | A′ | 13, -0.87 | 26, -0.62 | 41, 0.53 |
| 106.2 | A′ | 17, -1.09 | 8, -0.17 | 50, 0.68 |
| 109.1 | A″ | 43, -2.68 | 5, -0.13 | 40, 0.56 |
| 121.5 | A″ | 38, -2.62 | 6, -0.16 | 38, 0.58 |
| 126.2 | A′ | 8, -0.67 | 12, -0.34 | 46, 0.74 |
| 137.5 | A′ | 58, -4.64 | 19, -0.55 | 11, 0.19 |
| 142.0 | A″ | 24, -1.95 | 8, -0.24 | 42, 0.76 |
| 147.7 | A′ | 9, -0.78 | 23, -0.75 | 23, 0.44 |
| 160.0 | A″ | 39, -3.61 | 0, -0.01 | 36, 0.74 |
| 168.3 | A′ | 30, -3.35 | 28, -0.99 | 19, 0.41 |
| 168.7 | A″ | 30, -3.15 | 21, -0.81 | 16, 0.34 |
| 177.6 | A′ | 41, -4.35 | 5, -0.18 | 8, 0.18 |
| 179.7 | A″ | 41, -4.29 | 24, -0.84 | 14, 0.32 |
| 185.7 | A′ | 37, -3.91 | 24, -0.91 | 18, 0.42 |
| 201.3 | A′ | 84, -9.64 | 1, -0.02 | 6, 0.15 |
| 209.7 | A″ | 93, -11.23 | 0, -0.01 | 1, 0.03 |
| 220.9 | A′ | 82, -10.08 | 0, -0.01 | 5, 0.14 |
| 234.4 | A″ | 77, -10.17 | 1, -0.06 | 7, 0.20 |
| 243.1 | A″ | 85, -11.79 | 9, -0.43 | 2, 0.07 |
| 259.3 | A″ | 86, -12.60 | 0, -0.02 | 0, 0.01 |
| 265.5 | A″ | 95, -14.44 | 0, -0.01 | 1, 0.05 |
| 267.8 | A′ | 94, -14.43 | 1, -0.08 | 2, 0.09 |
| 285.8 | A′ | 92, -14.99 | 1, -0.03 | 1, 0.03 |
| 297.5 | A′ | 86, -14.61 | 4, -0.24 | 1, 0.04 |
| 313.1 | A″ | 92, -16.52 | 0, -0.01 | 0, 0.02 |
| 316.4 | A′ | 83, -15.01 | 0, -0.01 | 1, 0.02 |
| 319.8 | A″ | 90, -16.35 | 2, -0.13 | 1, 0.02 |
| 336.4 | A″ | 95, -18.22 | 0, -0.01 | 1, 0.02 |
| 346.4 | A′ | 82, -16.15 | 2, -0.17 | 1, 0.02 |
| 353.0 | A′ | 87, -17.41 | 1, -0.06 | 1, 0.03 |
| 361.4 | A′ | 88, -18.09 | 0, -0.01 | 0, 0.02 |
| 372.8 | A″ | 92, -19.68 | 0, 0.00 | 1, 0.03 |
| 387.3 | A″ | 93, -20.43 | 0, 0.00 | 0, 0.01 |
| 393.1 | A′ | 95, -21.29 | 0, -0.02 | 0, 0.01 |
| 409.3 | A′ | 96, -22.43 | 0, 0.00 | 0, 0.02 |
| 418.8 | A″ | 98, -23.37 | 0, -0.01 | 0, 0.01 |
| 442.3 | A′ | 98, -24.78 | 0, -0.02 | 0, 0.01 |
| 448.1 | A″ | 98, -25.14 | 0, -0.02 | 0, 0.00 |
| 474.2 | A′ | 97, -26.28 | 0, -0.02 | 0, 0.02 |
| 521.3 | A″ | 97, -28.79 | 2, -0.17 | 0, 0.00 |
| 526.6 | A′ | 98, -29.37 | 0, -0.05 | 0, 0.00 |
| 603.4 | A′ | 95, -32.63 | 1, -0.11 | 0, 0.00 |
| 638.6 | A″ | 96, -34.93 | 0, 0.00 | 0, 0.00 |
| 655.6 | A′ | 95, -35.67 | 0, -0.01 | 0, 0.01 |
| 709.5 | A″ | 93, -37.79 | 0, -0.01 | 0, 0.00 |
| 717.0 | A′ | 95, -38.76 | 0, -0.07 | 0, 0.01 |
| 724.6 | A′ | 94, -39.01 | 0, -0.01 | 0, 0.01 |
| 746.2 | A′ | 93, -39.72 | 0, 0.00 | 0, 0.01 |
| 758.6 | A″ | 91, -39.50 | 0, 0.00 | 0, 0.01 |
| 776.9 | A″ | 90, -40.00 | 0, 0.00 | 0, 0.01 |
| 851.6 | A′ | 97, -47.11 | 0, -0.02 | 0, 0.00 |
| 892.1 | A′ | 99, -50.73 | 0, -0.01 | 0, 0.00 |
| 897.6 | A″ | 98, -50.41 | 0, -0.01 | 0, 0.00 |

For a small change of mass, or a mode that the element dominates, and unless the mode mixes with a near one of its own symmetry, a shift is close to ω[√(1 − s(1 − m/m′)) − 1], where m and m′ are the two masses and s is the element's share of the kinetic energy. That is exact for a diatomic molecule, and for any mode to first order in the change of mass. For the mode at 892 cm⁻¹ (A′) with ¹⁸O that is 892.1 × [√(1 − 0.994 × 0.1111) − 1] = -50.74 cm⁻¹, against -50.73 from the whole matrix. The shifts are harmonic, and leave out the change of volume and the disorder of a mixture of isotopes.

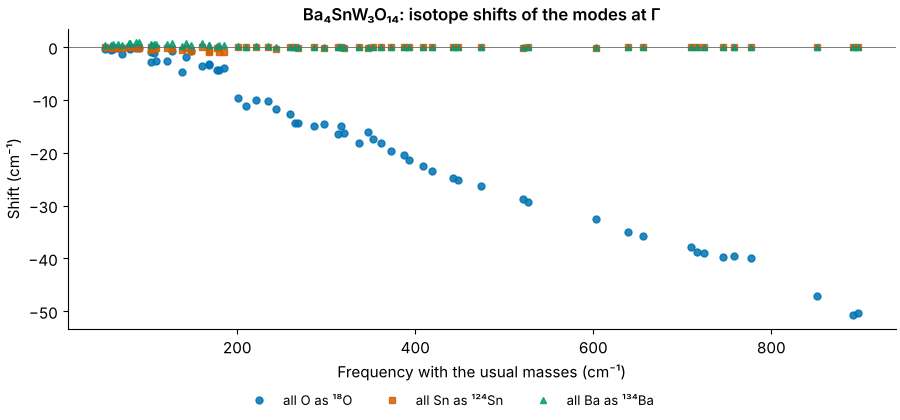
How far each real mode at Γ of polymorph S1 of Ba4SnW3O14 moves when all atoms of one element are given another isotope's mass.
